# Fermi surface and conduction: Sn5PbCO4, polymorph S52

The bands are VASP's, in r²SCAN, with a Hubbard U where the polymorph has one.

The nominal charges in Sn5PbCO4 are Sn +2, Pb +2, C -4 and O -2.

## Fermi surface and conduction of Sn5PbCO4 (S52)

The values are those of state S52, which stands for the polymorph.

The cell, in Å, is the one relaxed in r²SCAN+rVV10, with 44 atoms. Tensors are in its Cartesian frame.

```
    7.4756     0.0001    -0.0011
    0.1520     9.0395     0.0005
    0.7192     3.1859    13.7957
```

The density was found in r²SCAN without spin polarisation or U, in VASP, with plane waves to 500 eV on a 5×4×3 mesh. The levels were then calculated on a 10×8×6 mesh, at 244 distinct points, and BoltzTraP2's Fourier series carried them to a 75×55×35 one. All that took 8654 s on 60 CPUs (AMD EPYC). These are the levels of the 8 bands that come nearest to the Fermi level, in eV from VASP's value of it, at the 120 points where one is nearest.

| k | Band 225 | Band 226 | Band 227 | Band 228 | Band 229 | Band 230 | Band 231 | Band 232 |
| --- | --- | --- | --- | --- | --- | --- | --- | --- |
| (0.2, 0.25, 0.333) | −0.551 | −0.416 | −0.216 | 0.003 | 0.164 | 0.647 | 0.748 | 0.952 |
| (0.2, 0.25, 0.167) | −0.539 | −0.399 | −0.214 | 0.004 | 0.162 | 0.647 | 0.730 | 0.923 |
| (0.2, 0.25, 0.5) | −0.575 | −0.428 | −0.216 | 0.004 | 0.168 | 0.647 | 0.760 | 0.959 |
| (0.2, 0.25, 0) | −0.548 | −0.400 | −0.212 | 0.007 | 0.165 | 0.647 | 0.727 | 0.906 |
| (−0.2, −0.25, 0.333) | −0.586 | −0.425 | −0.214 | 0.007 | 0.169 | 0.646 | 0.760 | 0.948 |
| (−0.2, −0.25, 0.167) | −0.571 | −0.414 | −0.212 | 0.008 | 0.168 | 0.645 | 0.745 | 0.923 |
| (0.5, 0.375, 0.167) | −0.861 | −0.741 | −0.599 | −0.512 | −0.009 | 0.216 | 1.017 | 1.109 |
| (0.5, 0.375, 0.333) | −0.861 | −0.740 | −0.608 | −0.510 | −0.009 | 0.215 | 1.011 | 1.096 |
| (0.5, −0.375, 0.333) | −0.861 | −0.744 | −0.618 | −0.511 | −0.009 | 0.213 | 0.988 | 1.096 |
| (0.5, 0.375, 0.5) | −0.861 | −0.740 | −0.616 | −0.513 | −0.009 | 0.213 | 0.992 | 1.095 |
| (0.5, 0.375, 0) | −0.859 | −0.742 | −0.601 | −0.515 | −0.010 | 0.216 | 1.001 | 1.109 |
| (0.5, −0.375, 0.167) | −0.859 | −0.745 | −0.613 | −0.511 | −0.010 | 0.214 | 0.991 | 1.098 |
| (−0.2, −0.125, 0.167) | −0.606 | −0.468 | −0.154 | 0.015 | 0.204 | 0.643 | 0.810 | 0.979 |
| (−0.2, −0.125, 0.333) | −0.606 | −0.504 | −0.155 | 0.016 | 0.203 | 0.645 | 0.817 | 0.978 |
| (0.2, 0.125, 0) | −0.607 | −0.435 | −0.156 | 0.018 | 0.206 | 0.650 | 0.804 | 0.985 |
| (0.2, 0.125, 0.5) | −0.607 | −0.510 | −0.159 | 0.020 | 0.204 | 0.656 | 0.819 | 0.983 |
| (0.2, 0.125, 0.167) | −0.608 | −0.440 | −0.159 | 0.022 | 0.207 | 0.661 | 0.808 | 0.988 |
| (0.2, 0.125, 0.333) | −0.608 | −0.478 | −0.160 | 0.022 | 0.206 | 0.665 | 0.815 | 0.987 |
| (−0.2, 0.125, 0.333) | −0.588 | −0.465 | −0.221 | 0.022 | 0.335 | 0.496 | 0.835 | 1.049 |
| (−0.2, 0.125, 0.167) | −0.559 | −0.448 | −0.224 | 0.024 | 0.336 | 0.496 | 0.833 | 1.035 |
| (−0.2, 0.125, 0.5) | −0.604 | −0.470 | −0.213 | 0.024 | 0.336 | 0.496 | 0.842 | 1.039 |
| (−0.2, 0.125, 0) | −0.541 | −0.443 | −0.218 | 0.026 | 0.339 | 0.496 | 0.838 | 1.008 |
| (0.2, −0.125, 0.333) | −0.587 | −0.463 | −0.208 | 0.027 | 0.339 | 0.495 | 0.846 | 1.018 |
| (0.2, −0.125, 0.167) | −0.554 | −0.454 | −0.210 | 0.028 | 0.340 | 0.496 | 0.845 | 1.001 |
| (0.3, −0.125, 0.167) | −0.747 | −0.527 | −0.340 | −0.255 | −0.028 | 0.230 | 0.574 | 0.770 |
| (0.3, −0.125, 0.333) | −0.764 | −0.546 | −0.330 | −0.265 | −0.028 | 0.227 | 0.572 | 0.773 |
| (0.2, 0, 0) | −0.648 | −0.565 | −0.396 | −0.146 | −0.031 | 0.788 | 0.837 | 1.061 |
| (−0.3, 0.25, 0.333) | −0.824 | −0.632 | −0.436 | −0.033 | 0.209 | 0.480 | 0.674 | 0.888 |
| (−0.3, 0.25, 0.5) | −0.822 | −0.660 | −0.435 | −0.033 | 0.217 | 0.484 | 0.671 | 0.890 |
| (−0.3, 0.125, 0) | −0.734 | −0.514 | −0.353 | −0.252 | −0.034 | 0.228 | 0.571 | 0.768 |
| (−0.3, 0.25, 0.167) | −0.823 | −0.602 | −0.441 | −0.034 | 0.210 | 0.484 | 0.678 | 0.885 |
| (0.3, −0.25, 0.333) | −0.819 | −0.661 | −0.437 | −0.034 | 0.226 | 0.491 | 0.671 | 0.888 |
| (−0.3, 0.125, 0.5) | −0.767 | −0.553 | −0.330 | −0.273 | −0.034 | 0.223 | 0.565 | 0.774 |
| (0.3, −0.25, 0.167) | −0.819 | −0.635 | −0.443 | −0.035 | 0.229 | 0.495 | 0.673 | 0.879 |
| (−0.3, 0.25, 0) | −0.821 | −0.602 | −0.446 | −0.036 | 0.221 | 0.492 | 0.677 | 0.878 |
| (0.2, 0, 0.167) | −0.644 | −0.564 | −0.404 | −0.141 | −0.036 | 0.786 | 0.839 | 1.085 |
| (−0.1, 0, 0.333) | −0.507 | −0.416 | −0.067 | 0.036 | 0.230 | 0.670 | 1.014 | 1.045 |
| (−0.1, 0, 0.167) | −0.503 | −0.386 | −0.070 | 0.039 | 0.232 | 0.655 | 1.002 | 1.027 |
| (0.5, 0.125, 0.167) | −0.907 | −0.677 | −0.557 | −0.430 | −0.143 | 0.039 | 0.222 | 0.392 |
| (−0.2, 0, 0.167) | −0.654 | −0.586 | −0.393 | −0.157 | −0.040 | 0.785 | 0.836 | 1.099 |
| (0.4, 0.5, 0) | −1.007 | −0.663 | −0.492 | −0.255 | 0.041 | 0.185 | 1.034 | 1.151 |
| (−0.3, 0.125, 0.167) | −0.738 | −0.520 | −0.354 | −0.260 | −0.041 | 0.224 | 0.565 | 0.769 |
| (0.4, 0.5, 0.167) | −1.002 | −0.659 | −0.493 | −0.256 | 0.041 | 0.186 | 1.034 | 1.163 |
| (−0.3, 0.125, 0.333) | −0.754 | −0.540 | −0.342 | −0.271 | −0.041 | 0.221 | 0.562 | 0.772 |
| (0.1, 0, 0.5) | −0.506 | −0.420 | −0.071 | 0.041 | 0.228 | 0.669 | 1.004 | 1.085 |
| (−0.4, 0.5, 0.167) | −1.014 | −0.665 | −0.490 | −0.256 | 0.042 | 0.183 | 1.065 | 1.156 |
| (0.5, 0.125, 0.333) | −0.931 | −0.698 | −0.555 | −0.429 | −0.148 | 0.042 | 0.219 | 0.391 |
| (0.5, 0.125, 0) | −0.897 | −0.673 | −0.558 | −0.433 | −0.139 | 0.043 | 0.227 | 0.388 |
| (0.4, 0.5, 0.333) | −1.008 | −0.658 | −0.492 | −0.260 | 0.043 | 0.185 | 1.061 | 1.152 |
| (−0.4, 0.5, 0.333) | −1.018 | −0.661 | −0.488 | −0.259 | 0.044 | 0.182 | 1.096 | 1.159 |
| (0.4, 0.5, 0.5) | −1.017 | −0.659 | −0.489 | −0.262 | 0.044 | 0.183 | 1.085 | 1.144 |
| (0.1, 0, 0) | −0.496 | −0.359 | −0.078 | 0.047 | 0.232 | 0.639 | 0.982 | 1.022 |
| (0.2, 0, 0.333) | −0.649 | −0.583 | −0.407 | −0.147 | −0.047 | 0.785 | 0.838 | 1.152 |
| (0.1, 0, 0.333) | −0.498 | −0.400 | −0.078 | 0.048 | 0.228 | 0.654 | 0.992 | 1.081 |
| (0.3, 0.25, 0) | −0.907 | −0.647 | −0.425 | −0.049 | 0.250 | 0.586 | 0.745 | 0.928 |
| (−0.3, −0.25, 0.167) | −0.915 | −0.670 | −0.427 | −0.049 | 0.254 | 0.588 | 0.753 | 0.909 |
| (0.5, 0.125, 0.5) | −0.945 | −0.717 | −0.554 | −0.432 | −0.148 | 0.049 | 0.222 | 0.387 |
| (0.5, −0.125, 0.167) | −0.909 | −0.690 | −0.558 | −0.437 | −0.140 | 0.050 | 0.230 | 0.382 |
| (−0.2, 0, 0.333) | −0.657 | −0.606 | −0.398 | −0.162 | −0.051 | 0.783 | 0.834 | 1.161 |
| (0.1, 0, 0.167) | −0.494 | −0.368 | −0.082 | 0.052 | 0.230 | 0.640 | 0.984 | 1.035 |
| (0.5, −0.125, 0.333) | −0.933 | −0.712 | −0.556 | −0.436 | −0.144 | 0.053 | 0.228 | 0.382 |
| (0.2, 0, 0.5) | −0.657 | −0.602 | −0.404 | −0.157 | −0.054 | 0.785 | 0.834 | 1.191 |
| (0.3, 0.25, 0.167) | −0.903 | −0.635 | −0.423 | −0.058 | 0.246 | 0.584 | 0.755 | 0.937 |
| (−0.3, −0.25, 0.333) | −0.920 | −0.680 | −0.428 | −0.059 | 0.255 | 0.588 | 0.767 | 0.899 |
| (0.1, 0.125, 0.167) | −0.558 | −0.332 | 0.064 | 0.222 | 0.513 | 0.594 | 0.858 | 1.015 |
| (0.1, 0.125, 0.333) | −0.560 | −0.373 | 0.066 | 0.224 | 0.517 | 0.600 | 0.867 | 1.060 |
| (0.1, 0.125, 0) | −0.554 | −0.326 | 0.068 | 0.222 | 0.511 | 0.593 | 0.857 | 0.993 |
| (0.3, 0.25, 0.333) | −0.906 | −0.646 | −0.424 | −0.068 | 0.247 | 0.583 | 0.769 | 0.927 |
| (0.3, 0.25, 0.5) | −0.915 | −0.668 | −0.427 | −0.068 | 0.251 | 0.585 | 0.773 | 0.909 |
| (0.5, 0, 0) | −1.115 | −0.948 | −0.490 | −0.367 | −0.069 | 0.183 | 0.354 | 0.504 |
| (0.5, 0, 0.167) | −1.126 | −0.956 | −0.491 | −0.372 | −0.070 | 0.183 | 0.356 | 0.503 |
| (0.1, 0.5, 0.167) | −0.654 | −0.524 | −0.172 | −0.071 | 0.359 | 0.545 | 1.011 | 1.115 |
| (0.5, 0, 0.333) | −1.154 | −0.973 | −0.491 | −0.384 | −0.071 | 0.183 | 0.358 | 0.505 |
| (0.5, 0, 0.5) | −1.171 | −0.982 | −0.490 | −0.391 | −0.071 | 0.183 | 0.359 | 0.506 |
| (0.1, 0.125, 0.5) | −0.558 | −0.406 | 0.071 | 0.225 | 0.519 | 0.603 | 0.874 | 1.061 |
| (0.1, 0.5, 0) | −0.659 | −0.539 | −0.170 | −0.072 | 0.360 | 0.547 | 1.023 | 1.154 |
| (−0.1, −0.125, 0.167) | −0.553 | −0.362 | 0.073 | 0.224 | 0.516 | 0.595 | 0.865 | 1.004 |
| (0.1, 0.5, 0.333) | −0.650 | −0.521 | −0.176 | −0.073 | 0.365 | 0.533 | 1.008 | 1.079 |
| (−0.1, −0.125, 0.333) | −0.554 | −0.401 | 0.074 | 0.225 | 0.519 | 0.600 | 0.873 | 1.028 |
| (−0.1, 0.5, 0.167) | −0.658 | −0.550 | −0.173 | −0.075 | 0.367 | 0.538 | 1.029 | 1.159 |
| (−0.4, −0.125, 0.333) | −0.799 | −0.599 | −0.497 | −0.339 | −0.139 | −0.077 | 0.381 | 0.566 |
| (0.1, 0.5, 0.5) | −0.648 | −0.534 | −0.180 | −0.077 | 0.374 | 0.521 | 1.016 | 1.084 |
| (−0.1, 0.5, 0.333) | −0.651 | −0.548 | −0.178 | −0.078 | 0.375 | 0.523 | 1.025 | 1.125 |
| (−0.4, −0.125, 0.167) | −0.795 | −0.607 | −0.493 | −0.328 | −0.131 | −0.079 | 0.393 | 0.561 |
| (0.3, 0.375, 0) | −1.036 | −0.829 | −0.650 | −0.084 | 0.387 | 0.626 | 0.823 | 0.978 |
| (0.4, 0.125, 0.5) | −0.794 | −0.604 | −0.502 | −0.334 | −0.145 | −0.084 | 0.379 | 0.573 |
| (0.3, 0.125, 0.167) | −0.801 | −0.680 | −0.360 | −0.261 | −0.085 | 0.446 | 0.619 | 0.769 |
| (0.3, 0.375, 0.167) | −1.040 | −0.823 | −0.636 | −0.085 | 0.383 | 0.627 | 0.822 | 0.987 |
| (0, 0.5, 0.5) | −0.416 | −0.324 | −0.230 | 0.085 | 0.387 | 0.478 | 1.043 | 1.173 |
| (0, 0.5, 0) | −0.404 | −0.317 | −0.236 | 0.086 | 0.402 | 0.502 | 1.039 | 1.163 |
| (0, 0.5, 0.167) | −0.407 | −0.320 | −0.232 | 0.086 | 0.399 | 0.496 | 1.040 | 1.165 |
| (0.1, −0.375, 0.167) | −0.770 | −0.364 | −0.261 | −0.086 | 0.566 | 0.670 | 0.958 | 1.190 |
| (0, 0.5, 0.333) | −0.413 | −0.324 | −0.229 | 0.086 | 0.391 | 0.483 | 1.042 | 1.170 |
| (−0.1, 0.375, 0) | −0.786 | −0.364 | −0.263 | −0.087 | 0.567 | 0.656 | 0.955 | 1.190 |
| (−0.3, −0.375, 0.167) | −1.037 | −0.827 | −0.669 | −0.087 | 0.392 | 0.615 | 0.823 | 1.008 |
| (0.3, 0.125, 0) | −0.801 | −0.688 | −0.342 | −0.265 | −0.088 | 0.441 | 0.626 | 0.763 |
| (0.4, 0.125, 0) | −0.785 | −0.618 | −0.494 | −0.316 | −0.129 | −0.088 | 0.405 | 0.563 |
| (0.1, −0.375, 0.333) | −0.758 | −0.367 | −0.267 | −0.088 | 0.558 | 0.681 | 0.962 | 1.159 |
| (0.3, 0.375, 0.333) | −1.041 | −0.814 | −0.641 | −0.089 | 0.384 | 0.618 | 0.818 | 1.009 |
| (−0.4, −0.375, 0.167) | −0.929 | −0.832 | −0.611 | −0.382 | 0.090 | 0.712 | 0.937 | 1.044 |
| (−0.1, 0.375, 0.167) | −0.790 | −0.370 | −0.269 | −0.091 | 0.560 | 0.658 | 0.952 | 1.170 |
| (−0.3, −0.375, 0.333) | −1.047 | −0.821 | −0.672 | −0.091 | 0.393 | 0.610 | 0.818 | 1.022 |
| (0.4, 0.375, 0) | −0.933 | −0.825 | −0.601 | −0.383 | 0.092 | 0.711 | 0.938 | 1.040 |
| (0.3, 0.125, 0.333) | −0.814 | −0.683 | −0.373 | −0.256 | −0.092 | 0.439 | 0.611 | 0.774 |
| (−0.4, −0.375, 0.333) | −0.922 | −0.843 | −0.615 | −0.385 | 0.092 | 0.716 | 0.939 | 1.032 |
| (0.3, 0.375, 0.5) | −1.046 | −0.814 | −0.658 | −0.092 | 0.389 | 0.613 | 0.815 | 1.013 |
| (−0.1, 0.375, 0.5) | −0.764 | −0.372 | −0.272 | −0.093 | 0.553 | 0.677 | 0.962 | 1.135 |
| (0.4, 0.125, 0.167) | −0.778 | −0.622 | −0.497 | −0.314 | −0.136 | −0.094 | 0.403 | 0.570 |
| (0.4, 0.125, 0.333) | −0.783 | −0.616 | −0.502 | −0.322 | −0.143 | −0.094 | 0.390 | 0.575 |
| (−0.1, 0.375, 0.333) | −0.780 | −0.375 | −0.272 | −0.094 | 0.556 | 0.667 | 0.955 | 1.143 |
| (0.4, 0.375, 0.5) | −0.919 | −0.845 | −0.607 | −0.389 | 0.094 | 0.717 | 0.941 | 1.012 |
| (0.4, 0.375, 0.167) | −0.932 | −0.828 | −0.594 | −0.386 | 0.095 | 0.712 | 0.939 | 1.041 |
| (0.4, 0.375, 0.333) | −0.926 | −0.836 | −0.596 | −0.390 | 0.096 | 0.715 | 0.939 | 1.020 |
| (−0.3, −0.125, 0.167) | −0.811 | −0.699 | −0.340 | −0.263 | −0.100 | 0.428 | 0.624 | 0.762 |
| (0.1, 0.375, 0.5) | −0.755 | −0.350 | −0.299 | −0.101 | 0.389 | 0.780 | 0.949 | 1.133 |
| (0.1, 0.375, 0.333) | −0.751 | −0.345 | −0.300 | −0.102 | 0.394 | 0.769 | 0.936 | 1.099 |
| (0.3, 0.125, 0.5) | −0.825 | −0.692 | −0.373 | −0.252 | −0.102 | 0.427 | 0.611 | 0.773 |
| (−0.1, 0.125, 0.167) | −0.548 | −0.371 | −0.103 | 0.124 | 0.520 | 0.620 | 0.932 | 1.090 |
| (−0.1, 0.125, 0.333) | −0.565 | −0.403 | −0.103 | 0.126 | 0.521 | 0.626 | 0.934 | 1.137 |
| (−0.1, 0.125, 0.5) | −0.569 | −0.421 | −0.105 | 0.128 | 0.526 | 0.632 | 0.962 | 1.134 |

For the density VASP printed:

```
       N       E                     dE             d eps       ncg     rms          rms(c)
DAV:   1    -0.889438995299E+03   -0.88944E+03   -0.95484E+00 32490   0.450E+01    0.242E+00
DAV:   2    -0.889462244295E+03   -0.23249E-01   -0.20421E+00 34290   0.184E+01    0.166E+00
DAV:   3    -0.889517455375E+03   -0.55211E-01   -0.47711E-01 34335   0.682E+00    0.919E-01
DAV:   4    -0.889543122946E+03   -0.25668E-01   -0.12582E-01 35310   0.381E+00    0.604E-01
DAV:   5    -0.889548715635E+03   -0.55927E-02   -0.35183E-02 35295   0.164E+00    0.209E-01
DAV:   6    -0.889548526177E+03    0.18946E-03   -0.98083E-03 33150   0.994E-01    0.110E-01
DAV:   7    -0.889548283849E+03    0.24233E-03   -0.19169E-03 32460   0.435E-01    0.674E-02
DAV:   8    -0.889547580172E+03    0.70368E-03   -0.50719E-04 19770   0.224E-01    0.166E-02
DAV:   9    -0.889547679441E+03   -0.99269E-04   -0.70307E-05 14415   0.178E-01    0.831E-03
DAV:  10    -0.889547585438E+03    0.94003E-04   -0.47640E-05 13920   0.114E-01    0.342E-03
DAV:  11    -0.889547568290E+03    0.17148E-04   -0.40896E-05 13290   0.108E-01    0.396E-03
DAV:  12    -0.889547578597E+03   -0.10307E-04   -0.34605E-05 13020   0.818E-02    0.221E-03
DAV:  13    -0.889547564141E+03    0.14456E-04   -0.30183E-05 13020   0.887E-02    0.350E-03
DAV:  14    -0.889547557486E+03    0.66556E-05   -0.29777E-05 13020   0.643E-02
   1 F= -.88954756E+03 E0= -.88953721E+03  d E =-.206961E-01
```

### The Fermi surface

Counting the electrons on the fine mesh at 300 K puts the Fermi level +3 meV from VASP's. The sheets are:

| Band | Share of the zone filled | States per eV and cell | Speed (10⁶ m/s) | Width (eV) |
| --- | --- | --- | --- | --- |
| 227 | 0.964 | 0.626 | 0.63 | 0.94 |
| 228 | 0.728 | 2.11 | 0.55 | 1.02 |
| 229 | 0.233 | 1.40 | 0.71 | 1.09 |
| 230 | 0.074 | 0.904 | 0.82 | 1.06 |

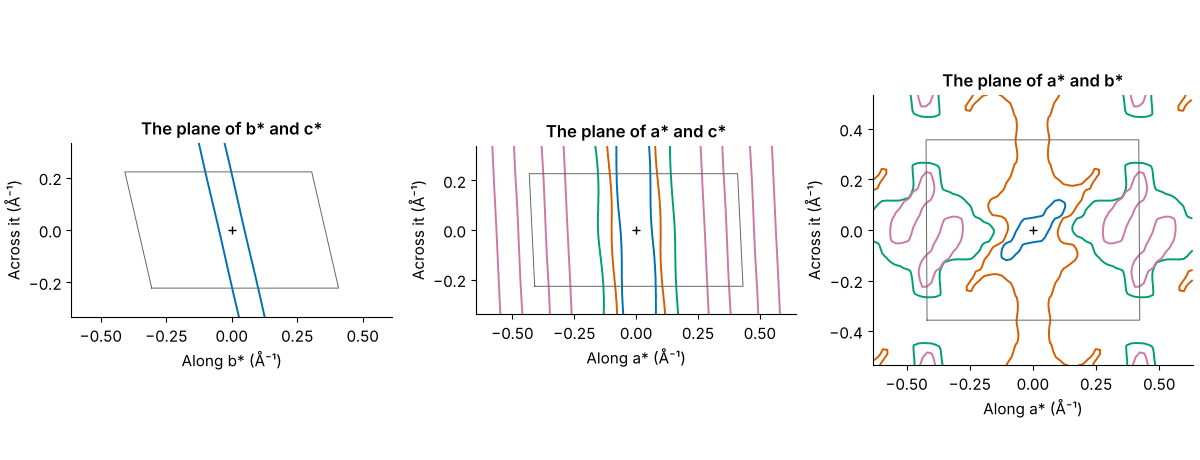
The Fermi surface of Sn5PbCO4 (S52), cut by three planes through Γ, which the cross marks. The grey outline is one cell of the reciprocal lattice, whose a*, b* and c* lie along the Cartesian directions (1.00, −0.02, −0.05), (0.00, 0.97, −0.23) and (0.00, 0.00, 1.00). Colours tell the bands apart.

### Conduction

With one time τ between collisions, σ/τ = e² ∑ vv (−∂f/∂E) over a unit volume. At 300 K, in 10¹⁹ S/(m s), it is:

```
   22.629    -4.191    -0.004
   -4.191    15.278     0.000
   -0.004     0.000     0.007
```

Each principal value gives a plasma energy ħ√(σ/τε₀). With one free path λ instead, σ/λ is the same sum with each term over its speed. In 10¹⁴ S/m² it is:

```
    3.104    -0.574    -0.001
   -0.574     2.210     0.000
   -0.001     0.000     0.002
```

4 bands cross the Fermi level, with 0.11 states per eV and atom and a root mean square speed of 0.66×10⁶ m/s. The unscreened plasma energies along the principal axes are 0.060, 2.6 and 3.5 eV. The product of the resistivity and the free path is 56×10⁻¹⁶ Ω m², the inverse of the mean σ/λ, which is for grains side by side.

| T (K) | Fermi level (meV) | States per eV and atom | σ/τ (S/(m s)) | σ/τ on the coarser mesh | S (μV/K) | S on the coarser mesh |
| --- | --- | --- | --- | --- | --- | --- |
| 300 | +3 | 0.115 | 1.26×10²⁰ | 8.16×10¹⁹ | −1.7 | −5.3 |
| 600 | +5 | 0.120 | 1.25×10²⁰ | 7.99×10¹⁹ | −5.6 | −8.1 |
| 900 | +9 | 0.123 | 1.24×10²⁰ | 7.82×10¹⁹ | −8.3 | −8.3 |

### Limits

The crystal conducts over twenty times worse along (0.00, 0.00, 1.00) than across it, so band transport hardly applies that way. Spin–orbit coupling, which is strong on Pb, may split bands and reshape the sheets. A mesh twice as coarse, on the same density, changes the mean σ/τ by 35%, and a Fourier series smooths the places where bands cross. Spin–orbit coupling is left out. The time between collisions wasn't calculated, since that needs the coupling to phonons, so no resistivity is predicted. One time for all carriers often gives a metal's Seebeck coefficient the wrong sign.
